# The statistical mechanics of K3Np5Br28

The nominal charges in K3Np5Br28 are K +1, Np +5 and Br -1. This works out the orderings within each of its polymorphs, which polymorph is lowest at each temperature, and whether it would split into other compounds. These energies come from the open learned potential PET-OMat (pet-omat-s v1.0.0), an open potential that learned PBE, not from DFT, and are for static structures at zero pressure. Heights are in meV per atom above the lowest state that the search found. A structure is given by its space group, its conventional cell in Å and degrees, and one atom of each site, with its Wyckoff position and fractional coordinates. Wave vectors and meshes refer to the primitive cell that was calculated, which isn't always the one printed. An atom's neighbours are those within 1.2 times the distance of its nearest, with each distance scaled by the two atoms' covalent radii, and any within the sum of those radii.

## Exchanges

The energy in eV to exchange two atoms and relax, from the cheapest to the dearest exchange tried:
In S1, in a cell of 36 atoms: K with Np, 1.55 to 2.74.
In S2, in a cell of 36 atoms: K with Np, 0.33 to 2.42.
In S3, in a cell of 36 atoms: K with Np, 0.77 to 2.73.
In S4, in a cell of 36 atoms: K with Np, 0.77 to 2.70.
In S5, in a cell of 36 atoms: K with Np, 0.29 to 3.15.
In S6, in a cell of 36 atoms: K with Np, 0.36 to 2.48.
In S7, in a cell of 36 atoms: K with Np, 1.07 to 2.79.
In S8, in a cell of 36 atoms: K with Np, 1.31 to 3.48.
In S9, in a cell of 36 atoms: K with Np, 0.28 to 2.99.
In S10, in a cell of 36 atoms: K with Np, 0.27 to 2.74.
In S11, in a cell of 36 atoms: K with Np, 1.70 to 3.22.
In S12, in a cell of 36 atoms: K with Np, 1.78 to 3.09.

## Competing phases

37 phases of these elements were relaxed in the same potential. They are known or predicted structures, some with an element swapped. The lowest mixture of them with the composition K3Np5Br28, by shares of the atoms, with formation energies in eV per atom:
0.4861 of NpBr6 (P1), -0.9583
0.1389 of NpBr4 (C2/m), -1.2523
0.3750 of K2NpBr6 (P21/c), -1.5394
The mixture's formation energy is -1.2170 and that of the lowest state of K3Np5Br28 is -1.2213 eV per atom, so the crystal lies 4.3 meV/atom below the mixture at 0 K, without zero-point energy. At 0 K in this potential, K3Np5Br28 is stable against decomposition into NpBr6, NpBr4 and K2NpBr6. A competing phase that the list lacks would raise that height.

Other phases, with the space group that each started in, its formation energy in eV per atom and its height in meV per atom above that mixture's plane:
NpBr5 (P-1) -1.079, +1
NpBr5 (P21/c) -1.079, +2
K2NpBr6 (Fm-3m) -1.503, +36
NpBr4 (I41/amd) -1.209, +43
NpBr4 (I41/a) -1.205, +48
K2NpBr5 (Pnma) -1.589, +115
NpBr3 (Cmcm) -1.367, +142
NpBr3 (P63/m) -1.359, +150
NpBr3 (P21/m) -1.359, +151
KBr (Fm-3m) -1.744, +154
KBr3 (Pnma) -0.892, +169
KBr (P63/mmc) -1.720, +178
KBr2 (C2/m) -1.157, +183
KBr4 (P1) -0.708, +185
K3Br5 (P1) -1.269, +211
Br2 (Cmce) 0.000, +223
KBr (Pm-3m) -1.672, +226
KBr7 (Cmcm) -0.409, +234
Br2 (Fddd) 0.043, +266
Br2 (Immm) 0.100, +324
Np2Br5 (P21/m) -1.263, +430
K6Br5 (C2/m) -1.545, +506
K4Br3 (R-3m) -1.467, +671
Br2 (Pm-3m) 0.623, +846
K3Br2 (R-3m) -1.356, +877
NpBr (C2/m) -1.053, +1743
K (Fm-3m) 0.000, +3574
K (R-3m) 0.001, +3574
K (P63/mmc) 0.001, +3575
K (Im-3m) 0.002, +3575
Np (Pnma) 0.000, +5368
Np (P4/nmm) 0.028, +5396
Np (Im-3m) 0.372, +5740

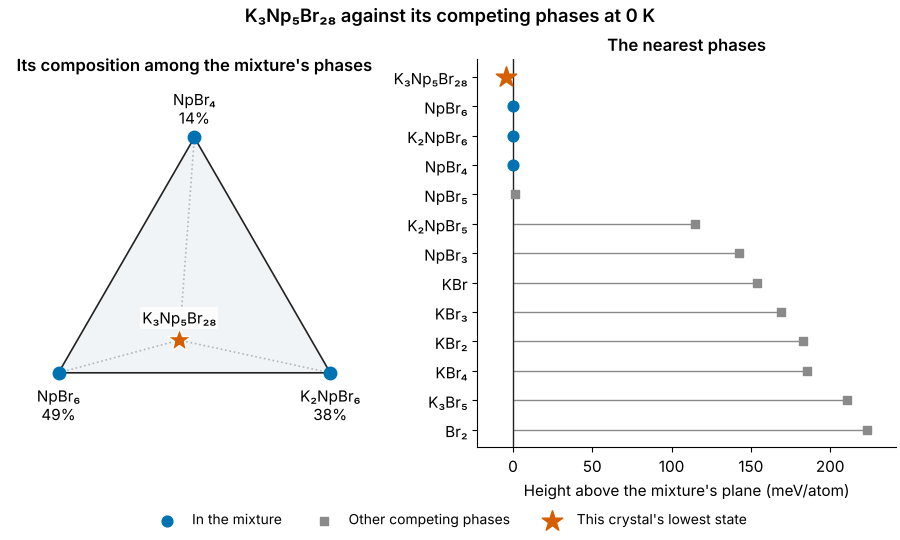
At 0 K the lowest state of K3Np5Br28 lies 4.3 meV/atom below the lowest mixture of the competing phases that were tried, which by shares of the atoms is 49% NpBr6, 38% K2NpBr6 and 14% NpBr4. On the right, the lowest form of each nearby phase is set against a plane through the mixture's energies.

## The polymorphs against temperature

A polymorph is one ordered structure, or one framework with all its orderings, and states of nearly the same structure count as one. Its free energy is its static energy, with the free energy of its own orderings if it has any, plus harmonic vibrations, which for a framework are interpolated between those of up to three orderings. The symmetry copies of a framework's lowest ordering don't count as entropy in it. Polymorphs don't mix: at each temperature the crystal takes the one of lowest free energy. The harmonic estimate flatters floppy frameworks, above all when hot, and knows nothing of melting. Orderings are worked out for only a few frameworks at most, so any other polymorph has no entropy of mixing, and its free energy is an upper bound.

The polymorphs in order of free energy at 300 K, with the space group (at a tolerance of its own, so it can differ from the other tables') and the volume in Å³/atom of the lowest state, and the energy in meV per atom above the products: static, and then the free energy at 100, 300, 600 and 900 K:
S2, P1, 52.02: -4.2; +2.5, +21.3, +46.4, +73.5 (its lowest state is S1)
S3, P1, 52.98: -4.1; +2.6, +21.4, +46.4, +73.5
S5, P1, 51.85: -3.6; +2.9, +21.5, +46.3, +73.0
S6, P1, 52.23: -3.5; +3.0, +21.7, +46.6, +73.5
S101, P1, 49.28: -0.9; +4.9, +22.1, +44.9, +69.6
S7, P1, 52.87: -3.5; +3.3, +22.4, +48.0, +75.6
S15, P1, 51.77: -2.6; +4.0, +22.7, +47.7, +74.7
S47, P1, 52.71: -1.8; +4.6, +22.9, +47.2, +73.6
S16, P1, 57.98: -2.6; +4.2, +23.1, +48.6, +76.0
S22, P1, 52.12: -2.3; +4.4, +23.3, +48.6, +75.9
S104, P1, 55.84: -0.9; +5.3, +23.4, +47.4, +73.3
S78, P1, 61.50: -1.3; +5.2, +23.6, +48.0, +74.5
S10, P1, 52.28: -3.2; +3.9, +23.6, +50.0, +78.4
S21, P1, 59.15: -2.6; +4.5, +23.7, +49.5, +77.1 (its lowest state is S14)
S96, P1, 53.04: -1.0; +5.4, +23.8, +48.1, +74.5
S92, P1, 48.18: -1.1; +5.4, +23.8, +48.4, +74.8
S151, P1, 63.18: -0.1; +6.0, +23.9, +47.6, +73.2
S9, P1, 52.11: -3.2; +4.2, +24.6, +52.0, +81.4
S39, P1, 45.64: -1.9; +5.2, +24.9, +51.3, +79.7
S8, P1, 54.13: -3.3; +4.5, +25.5, +53.9, +84.3
S73, P1, 68.65: -1.4; +6.1, +26.4, +53.9, +83.3

Would K3Np5Br28 split into other compounds? At each temperature in K, its lowest polymorph, that polymorph's free energy in meV per atom above the products', so that it splits where this is positive, and the reaction:
0 (static): S1, -4.3; 2 K3Np5Br28 → 5 NpBr6 + 2 NpBr4 + 3 K2NpBr6
100: S2, +2.5; 2 K3Np5Br28 → 3 K2NpBr6 + 3 NpBr6 (gas) + 2 Np2Br10 (gas)
200: S2, +12.2; 2 K3Np5Br28 → 3 K2NpBr6 + 3 NpBr6 (gas) + 2 Np2Br10 (gas)
300: S2, +21.3; 2 K3Np5Br28 → 3 K2NpBr6 + 3 NpBr6 (gas) + 2 Np2Br10 (gas)
450: S101, +33.8; 2 K3Np5Br28 → 3 K2NpBr6 + 3 NpBr6 (gas) + 2 Np2Br10 (gas)
600: S101, +44.9; 2 K3Np5Br28 → 3 K2NpBr6 + 3 NpBr6 (gas) + 2 Np2Br10 (gas)
750: S101, +55.5; 2 K3Np5Br28 → 3 K2NpBr6 + 3 NpBr6 (gas) + 2 Np2Br10 (gas)
900: S101, +69.6; 2 K3Np5Br28 → 3 K2NpBr6 + 3 NpBr6 (gas) + 4 NpBr5 (gas)

In this potential, at 100 K K3Np5Br28 is within 5 meV/atom of K2NpBr6, Np2Br10 gas and NpBr6 gas, which is taken as too close to call; at 200, 300, 450, 600 and 750 K it is unstable, and would split into K2NpBr6, Np2Br10 gas and NpBr6 gas; at 900 K it is unstable, and would split into K2NpBr6, NpBr5 gas and NpBr6 gas. The products are the lowest mixture of the competing phases at each temperature, as ordered harmonic solids or ideal gases at 1 bar. There are no liquids, so a temperature at which a gas appears is rough. They form no solid solutions, which flatters a hot crystal. Nothing here says how fast it would split. Among the products at 0 K, NpBr4 came from a known structure with an element swapped.

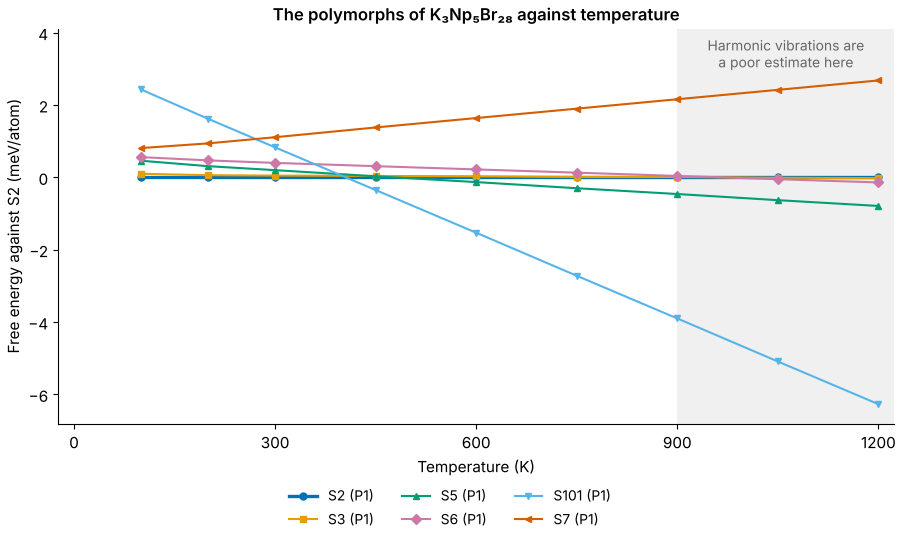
The free energies of the 6 polymorphs that come nearest to the lowest at some temperature up to 900 K, each with harmonic vibrations and any orderings of its own. The lowest is S2 from 100 to 300 K and S101 from 450 to 900 K. The next is S3 at 300 K, 0.1 meV/atom higher, and S5 at 900 K, 3.4 meV/atom higher.

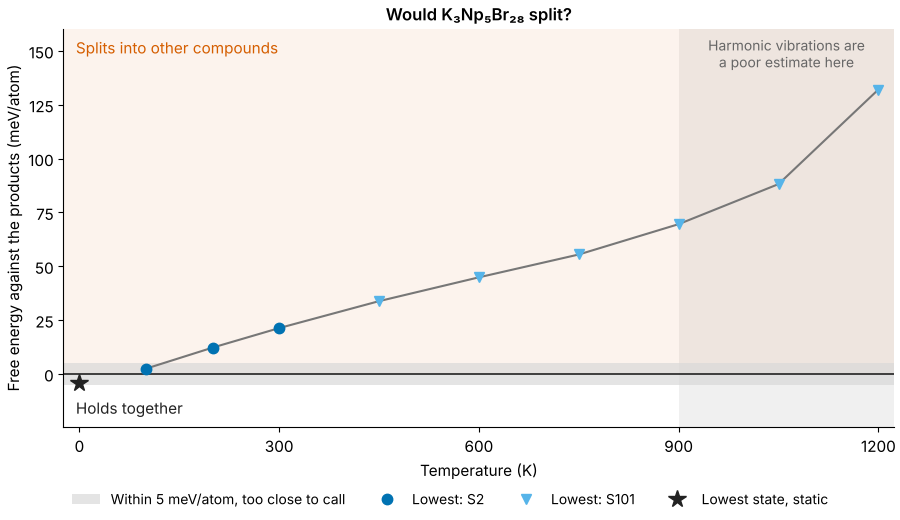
The free energy of the lowest polymorph against the lowest products at each temperature, in the learned potential with harmonic vibrations on both sides. It lies at +21.3 meV/atom at 300 K and +69.6 at 900 K. The products are K2NpBr6, Np2Br10 gas and NpBr6 gas at 300 K, and K2NpBr6, NpBr5 gas and NpBr6 gas at 900 K. By 1200 K they are Br2 gas, KBr2 gas and NpBr4 gas. They form no solid solutions, and nothing is allowed to melt.
